# Photoelasticity: LiAgH2O2, polymorph S2

The nominal charges in LiAgH2O2 are Li +1, Ag +1, H +1 and O -2.

The modes are from r²SCAN+rVV10, and the response to a field from r²SCAN, in our DFT code.

A strain changes the refractive indices. The photoelastic tensor p is the slope of the inverse of ε∞ against the strain.

The relaxed cell was strained in each of the six ways, in both senses, with the atoms held at their fractional places. The stress in GPa, positive in tension, and the forces in eV/Å are from r²SCAN+rVV10 on a mesh of 6×6×5 k-points. ε∞ is from r²SCAN on a mesh of 5×4×4. That was only the starting mesh: at a gap of 1.98 eV our DFT code was left to choose the final one, which needn't settle ε∞ itself, and a finer start needn't end on a finer mesh. Shears are engineering strains, and tensors are listed as xx, yy, zz, yz, xz and xy. Our DFT code returned:

```
strain xx +1%
stress 2.7259 0.2590 0.4451 0.0000 0.3210 0.0000
ε∞ 3.604545 4.354981 4.089050 0.000000 -0.129840 0.000000
H1 -0.03655 -0.01039 0.02363
H2 0.03655 -0.01039 -0.02363
H3 0.03655 0.01039 -0.02363
H4 -0.03655 0.01039 0.02363
H5 -0.02148 0.00174 -0.00247
H6 0.02148 0.00174 0.00247
H7 -0.02148 -0.00174 -0.00247
H8 0.02148 -0.00174 0.00247
Li1 0.00525 -0.01034 0.01516
Li2 -0.00525 -0.01034 -0.01516
Li3 0.00525 0.01034 0.01516
Li4 -0.00525 0.01034 -0.01516
O1 0.13809 0.01468 0.04742
O2 -0.13809 0.01468 -0.04742
O3 -0.09863 -0.00832 -0.03114
O4 0.09863 -0.00832 0.03114
O5 0.13809 -0.01468 0.04742
O6 -0.13809 -0.01468 -0.04742
O7 0.09863 0.00832 0.03114
O8 -0.09863 0.00832 -0.03114
Ag1 0.00036 -0.01360 0.00954
Ag2 -0.00036 -0.01360 -0.00954
Ag3 0.00036 0.01360 0.00954
Ag4 -0.00036 0.01360 -0.00954

strain xx -1%
stress -3.0255 -0.2712 -0.4696 0.0000 -0.3637 0.0000
ε∞ 3.547284 4.422595 4.136380 0.000000 -0.158378 0.000000
H1 0.04211 0.00893 -0.02814
H2 -0.04211 0.00893 0.02814
H3 -0.04211 -0.00893 0.02814
H4 0.04211 -0.00893 -0.02814
H5 0.02086 -0.00537 0.00452
H6 -0.02086 -0.00537 -0.00452
H7 0.02086 0.00537 0.00452
H8 -0.02086 0.00537 -0.00452
Li1 -0.01075 0.01097 -0.01729
Li2 0.01075 0.01097 0.01729
Li3 -0.01075 -0.01097 -0.01729
Li4 0.01075 -0.01097 0.01729
O1 -0.15576 -0.01861 -0.05064
O2 0.15576 -0.01861 0.05064
O3 0.10927 0.01072 0.03595
O4 -0.10927 0.01072 -0.03595
O5 -0.15576 0.01861 -0.05064
O6 0.15576 0.01861 0.05064
O7 -0.10927 -0.01072 -0.03595
O8 0.10927 -0.01072 0.03595
Ag1 0.00017 0.01523 -0.01133
Ag2 -0.00017 0.01523 0.01133
Ag3 0.00017 -0.01523 -0.01133
Ag4 -0.00017 -0.01523 0.01133

strain yy +1%
stress 0.2533 2.3145 0.3262 0.0000 0.0040 0.0000
ε∞ 3.560539 4.354029 4.087000 0.000000 -0.141085 0.000000
H1 -0.00678 -0.01536 0.03047
H2 0.00678 -0.01536 -0.03047
H3 0.00678 0.01536 -0.03047
H4 -0.00678 0.01536 0.03047
H5 -0.06468 -0.39616 0.01041
H6 0.06468 -0.39616 -0.01041
H7 -0.06468 0.39616 0.01041
H8 0.06468 0.39616 -0.01041
Li1 -0.00135 -0.00236 -0.02428
Li2 0.00135 -0.00236 0.02428
Li3 -0.00135 0.00236 -0.02428
Li4 0.00135 0.00236 0.02428
O1 -0.06684 -0.38785 0.00023
O2 0.06684 -0.38785 -0.00023
O3 -0.00400 -0.00407 -0.01604
O4 0.00400 -0.00407 0.01604
O5 -0.06684 0.38785 0.00023
O6 0.06684 0.38785 -0.00023
O7 0.00400 0.00407 0.01604
O8 -0.00400 0.00407 -0.01604
Ag1 -0.00334 -0.00369 -0.00004
Ag2 0.00334 -0.00369 0.00004
Ag3 -0.00334 0.00369 -0.00004
Ag4 0.00334 0.00369 0.00004

strain yy -1%
stress -0.2769 -2.5052 -0.3397 0.0000 -0.0065 0.0000
ε∞ 3.589383 4.420550 4.135730 0.000000 -0.147049 0.000000
H1 0.01087 0.01390 -0.03488
H2 -0.01087 0.01390 0.03488
H3 -0.01087 -0.01390 0.03488
H4 0.01087 -0.01390 -0.03488
H5 0.06855 0.41722 -0.00984
H6 -0.06855 0.41722 0.00984
H7 0.06855 -0.41722 -0.00984
H8 -0.06855 -0.41722 0.00984
Li1 -0.00079 0.00201 0.02721
Li2 0.00079 0.00201 -0.02721
Li3 -0.00079 -0.00201 0.02721
Li4 0.00079 -0.00201 -0.02721
O1 0.07331 0.41269 0.00166
O2 -0.07331 0.41269 -0.00166
O3 0.00040 0.00480 0.01806
O4 -0.00040 0.00480 -0.01806
O5 0.07331 -0.41269 0.00166
O6 -0.07331 -0.41269 -0.00166
O7 -0.00040 -0.00480 -0.01806
O8 0.00040 -0.00480 0.01806
Ag1 0.00310 0.00350 -0.00047
Ag2 -0.00310 0.00350 0.00047
Ag3 0.00310 -0.00350 -0.00047
Ag4 -0.00310 -0.00350 0.00047

strain zz +1%
stress 0.4354 0.3204 1.6445 0.0000 -0.3454 0.0000
ε∞ 3.562835 4.361083 4.080542 0.000000 -0.140598 0.000000
H1 -0.09778 -0.10023 0.32794
H2 0.09778 -0.10023 -0.32794
H3 0.09778 0.10023 -0.32794
H4 -0.09778 0.10023 0.32794
H5 -0.00534 -0.00274 0.01210
H6 0.00534 -0.00274 -0.01210
H7 -0.00534 0.00274 0.01210
H8 0.00534 0.00274 -0.01210
Li1 -0.01830 0.00450 0.00314
Li2 0.01830 0.00450 -0.00314
Li3 -0.01830 -0.00450 0.00314
Li4 0.01830 -0.00450 -0.00314
O1 -0.00248 0.01974 0.01033
O2 0.00248 0.01974 -0.01033
O3 0.10534 -0.11672 -0.31823
O4 -0.10534 -0.11672 0.31823
O5 -0.00248 -0.01974 0.01033
O6 0.00248 -0.01974 -0.01033
O7 -0.10534 0.11672 0.31823
O8 0.10534 0.11672 -0.31823
Ag1 0.01247 -0.00684 -0.00250
Ag2 -0.01247 -0.00684 0.00250
Ag3 0.01247 0.00684 -0.00250
Ag4 -0.01247 0.00684 0.00250

strain zz -1%
stress -0.4794 -0.3459 -1.7352 0.0000 0.3799 0.0000
ε∞ 3.587028 4.413353 4.141976 0.000000 -0.147511 0.000000
H1 0.10948 0.10590 -0.34855
H2 -0.10948 0.10590 0.34855
H3 -0.10948 -0.10590 0.34855
H4 0.10948 -0.10590 -0.34855
H5 0.00416 -0.00078 -0.01069
H6 -0.00416 -0.00078 0.01069
H7 0.00416 0.00078 -0.01069
H8 -0.00416 0.00078 0.01069
Li1 0.01691 -0.00428 -0.00412
Li2 -0.01691 -0.00428 0.00412
Li3 0.01691 0.00428 -0.00412
Li4 -0.01691 0.00428 0.00412
O1 0.00351 -0.02193 -0.00932
O2 -0.00351 -0.02193 0.00932
O3 -0.11773 0.12791 0.33895
O4 0.11773 0.12791 -0.33895
O5 0.00351 0.02193 -0.00932
O6 -0.00351 0.02193 0.00932
O7 0.11773 -0.12791 -0.33895
O8 -0.11773 -0.12791 0.33895
Ag1 -0.01248 0.00735 0.00272
Ag2 0.01248 0.00735 -0.00272
Ag3 -0.01248 -0.00735 0.00272
Ag4 0.01248 -0.00735 -0.00272

strain yz +2%
stress -0.0153 -0.0046 -0.0363 0.8032 0.0057 -0.0074
ε∞ 3.575167 4.387349 4.111983 -0.000197 -0.144185 0.001469
H1 0.06881 0.08959 -0.22626
H2 0.06169 -0.09395 -0.21481
H3 -0.06881 -0.08959 0.22626
H4 -0.06169 0.09395 0.21481
H5 0.00816 0.01415 -0.01428
H6 0.01093 -0.02158 -0.01683
H7 -0.01093 0.02158 0.01683
H8 -0.00816 -0.01415 0.01428
Li1 0.01533 -0.05654 -0.00708
Li2 0.01603 0.05586 -0.01376
Li3 -0.01603 -0.05586 0.01376
Li4 -0.01533 0.05654 0.00708
O1 0.01099 -0.01681 0.02942
O2 0.01038 0.00505 0.02300
O3 0.06771 -0.04770 -0.25000
O4 0.07522 0.05132 -0.25701
O5 -0.01038 -0.00505 -0.02300
O6 -0.01099 0.01681 -0.02942
O7 -0.06771 0.04770 0.25000
O8 -0.07522 -0.05132 0.25701
Ag1 -0.00840 0.00252 -0.01474
Ag2 -0.00851 -0.00249 -0.01515
Ag3 0.00851 0.00249 0.01515
Ag4 0.00840 -0.00252 0.01474

strain yz -2%
stress -0.0153 -0.0046 -0.0363 -0.8032 0.0057 0.0074
ε∞ 3.575265 4.387530 4.112155 0.000227 -0.144237 -0.001448
H1 -0.06169 -0.09395 0.21481
H2 -0.06881 0.08959 0.22626
H3 0.06169 0.09395 -0.21481
H4 0.06881 -0.08959 -0.22626
H5 -0.01093 -0.02158 0.01683
H6 -0.00816 0.01415 0.01427
H7 0.00816 -0.01415 -0.01427
H8 0.01093 0.02158 -0.01683
Li1 -0.01603 0.05586 0.01376
Li2 -0.01533 -0.05654 0.00708
Li3 0.01533 0.05654 -0.00708
Li4 0.01603 -0.05586 -0.01376
O1 -0.01038 0.00505 -0.02300
O2 -0.01099 -0.01682 -0.02942
O3 -0.07522 0.05132 0.25701
O4 -0.06771 -0.04770 0.25000
O5 0.01099 0.01682 0.02942
O6 0.01038 -0.00505 0.02300
O7 0.07522 -0.05132 -0.25701
O8 0.06771 0.04770 -0.25000
Ag1 0.00851 -0.00249 0.01515
Ag2 0.00840 0.00252 0.01474
Ag3 -0.00840 -0.00252 -0.01474
Ag4 -0.00851 0.00249 -0.01515

strain xz +2%
stress 0.6602 0.0059 -0.7470 0.0000 0.8914 0.0000
ε∞ 3.596990 4.394969 4.139731 0.000000 -0.141768 0.000000
H1 0.10516 0.06486 -0.21853
H2 -0.10516 0.06486 0.21853
H3 -0.10516 -0.06486 0.21853
H4 0.10516 -0.06486 -0.21853
H5 -0.00733 0.01224 -0.00905
H6 0.00733 0.01224 0.00905
H7 -0.00733 -0.01224 -0.00905
H8 0.00733 -0.01224 0.00905
Li1 0.02979 0.01412 -0.02847
Li2 -0.02979 0.01412 0.02847
Li3 0.02979 -0.01412 -0.02847
Li4 -0.02979 -0.01412 0.02847
O1 0.09321 0.01466 -0.03722
O2 -0.09321 0.01466 0.03722
O3 -0.10792 0.06455 0.23874
O4 0.10792 0.06455 -0.23874
O5 0.09321 -0.01466 -0.03722
O6 -0.09321 -0.01466 0.03722
O7 0.10792 -0.06455 -0.23874
O8 -0.10792 -0.06455 0.23874
Ag1 0.02701 0.00041 -0.00080
Ag2 -0.02701 0.00041 0.00080
Ag3 0.02701 -0.00041 -0.00080
Ag4 -0.02701 -0.00041 0.00080

strain xz -2%
stress -0.7057 -0.0150 0.7023 0.0000 -0.8915 0.0000
ε∞ 3.554724 4.379839 4.081866 0.000000 -0.145718 0.000000
H1 -0.10248 -0.06302 0.20615
H2 0.10248 -0.06302 -0.20615
H3 0.10248 0.06302 -0.20615
H4 -0.10248 0.06302 0.20615
H5 0.00539 -0.01575 0.01119
H6 -0.00539 -0.01575 -0.01119
H7 0.00539 0.01575 0.01119
H8 -0.00539 0.01575 -0.01119
Li1 -0.03169 -0.01232 0.02236
Li2 0.03169 -0.01232 -0.02236
Li3 -0.03169 0.01232 0.02236
Li4 0.03169 0.01232 -0.02236
O1 -0.09112 -0.01771 0.03563
O2 0.09112 -0.01771 -0.03563
O3 0.10222 -0.05845 -0.23045
O4 -0.10222 -0.05845 0.23045
O5 -0.09112 0.01771 0.03563
O6 0.09112 0.01771 -0.03563
O7 -0.10222 0.05845 0.23045
O8 0.10222 0.05845 -0.23045
Ag1 -0.02842 0.00010 0.00222
Ag2 0.02842 0.00010 -0.00222
Ag3 -0.02842 -0.00010 0.00222
Ag4 0.02842 -0.00010 -0.00222

strain xy +2%
stress -0.0087 0.0069 -0.0072 -0.0076 -0.0053 0.5037
ε∞ 3.575328 4.385708 4.111367 0.004847 -0.144025 0.002874
H1 -0.03479 -0.02222 0.06505
H2 -0.03840 0.02039 0.07059
H3 0.03479 0.02222 -0.06505
H4 0.03840 -0.02039 -0.07059
H5 -0.04328 -0.13443 0.01185
H6 -0.04092 0.13131 0.00987
H7 0.04092 -0.13131 -0.00987
H8 0.04328 0.13443 -0.01185
Li1 -0.03095 -0.00261 0.01547
Li2 -0.02788 0.00374 0.01525
Li3 0.02788 -0.00374 -0.01525
Li4 0.03095 0.00261 -0.01547
O1 -0.01019 -0.15004 0.01406
O2 -0.00742 0.14876 0.01201
O3 -0.04011 0.02220 0.06481
O4 -0.03442 -0.02052 0.06160
O5 0.00742 -0.14876 -0.01201
O6 0.01019 0.15004 -0.01406
O7 0.04011 -0.02220 -0.06481
O8 0.03442 0.02052 -0.06160
Ag1 -0.03353 0.01570 0.00057
Ag2 -0.03328 -0.01613 0.00053
Ag3 0.03328 0.01613 -0.00053
Ag4 0.03353 -0.01570 -0.00057

strain xy -2%
stress -0.0087 0.0069 -0.0072 0.0076 -0.0053 -0.5037
ε∞ 3.575233 4.385864 4.111260 -0.004889 -0.143976 -0.002911
H1 0.03840 0.02039 -0.07059
H2 0.03479 -0.02222 -0.06505
H3 -0.03840 -0.02039 0.07059
H4 -0.03479 0.02222 0.06505
H5 0.04092 0.13131 -0.00987
H6 0.04328 -0.13443 -0.01185
H7 -0.04328 0.13443 0.01185
H8 -0.04092 -0.13131 0.00987
Li1 0.02788 0.00374 -0.01525
Li2 0.03095 -0.00261 -0.01547
Li3 -0.03095 0.00261 0.01547
Li4 -0.02788 -0.00374 0.01525
O1 0.00742 0.14877 -0.01201
O2 0.01019 -0.15004 -0.01406
O3 0.03442 -0.02052 -0.06160
O4 0.04011 0.02220 -0.06481
O5 -0.01019 0.15004 0.01406
O6 -0.00742 -0.14877 0.01201
O7 -0.03442 0.02052 0.06160
O8 -0.04011 -0.02220 0.06481
Ag1 0.03328 -0.01613 -0.00053
Ag2 0.03353 0.01570 -0.00057
Ag3 -0.03353 -0.01570 0.00057
Ag4 -0.03328 0.01613 0.00053
```

For the strain xx, ε∞ xx has the slope (3.604545 − 3.547284)/0.02 = 2.8631. The slope of the inverse is −ε∞⁻¹ (slope) ε∞⁻¹. Here and for the indices, ε∞ is the unstrained one of the permittivity's run, from a mesh of 5×4×4, whose xx, yy, zz, yz, xz and xy are 3.5748, 4.3871, 4.1112, 0.0000, -0.1441, 0.0000. With the light's pairs xx, yy, zz, yz, xz and xy as rows and the strains as columns, and averaged over the symmetry, p with the atoms held is:

```
-0.232   0.112   0.093   0.000  -0.084   0.000
 0.176   0.173   0.136   0.000  -0.020   0.000
 0.133   0.143   0.181   0.000  -0.086   0.000
 0.000   0.000   0.000   0.000   0.000  -0.014
-0.100  -0.011  -0.013   0.000  -0.013   0.000
 0.000   0.000   0.000  -0.005   0.000  -0.010
```

The strain's forces shift the atoms by the inverse of the force constants times those forces, and the Raman tensors turn the shifts into a further change of ε∞, 4π/V times their product. That adds:

```
 0.378   0.024   0.028   0.000   0.046   0.000
 0.065   0.076   0.020   0.000   0.008   0.000
 0.095   0.038   0.057   0.000  -0.016   0.000
 0.000   0.000   0.000   0.005   0.000  -0.002
 0.082   0.001  -0.017   0.000   0.014   0.000
 0.000   0.000   0.000   0.006   0.000   0.002
```

So the whole tensor is:

```
 0.145   0.136   0.121   0.000  -0.038   0.000
 0.241   0.249   0.156   0.000  -0.012   0.000
 0.229   0.181   0.238   0.000  -0.102   0.000
 0.000   0.000   0.000   0.006   0.000  -0.016
-0.018  -0.009  -0.030   0.000   0.001   0.000
 0.000   0.000   0.000   0.001   0.000  -0.007
```

The strain xx was repeated from a mesh of 7×6×6, which returned these values of ε∞ for its two senses:

```
3.604612 4.355117 4.088840 0.000000 -0.129676 0.000000
3.547346 4.422580 4.136339 0.000000 -0.158304 0.000000
```

Its largest entry is p₂₂ = 0.249. The entries with the atoms held miss the crystal's symmetry by up to 0.0002, the tests of the frequencies move the ions' part by up to 0.0008, and the Raman tensors' error by up to 0.0051. That repeat moves its column by up to 0.0005. In quadrature, and rounded up, that is ±0.006. The cutoff and the size of the strains weren't tested.

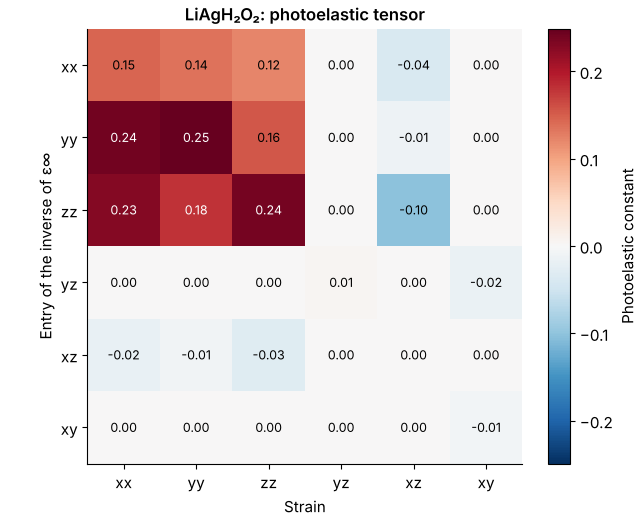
The photoelastic constants of polymorph S2 of LiAgH2O2, with the atoms free: the change of each entry of the inverse of ε∞ for each strain.

The same stresses and forces give the elastic constants in GPa, with the atoms free:

```
154.0   26.2   35.5    0.0   21.7    0.0
 26.2   99.4   18.5    0.0    2.2    0.0
 35.5   18.5   65.6    0.0   -7.1    0.0
  0.0    0.0    0.0   14.5    0.0    1.4
 21.7    2.2   -7.1    0.0   20.5    0.0
  0.0    0.0    0.0    1.4    0.0   16.2
```

Their inverse gives the strains for a pressure of 1 GPa as -0.2368, -0.7173, -1.2032, 0.0000, -0.0903, 0.0000%. Through p, ε∞ then changes by 0.03561, 0.08116 and 0.07852 along x, y and z, and over 2n that is 0.00942, 0.01938 and 0.01936 in the index for each GPa.

Sound bends light in proportion to n⁶p²/ρv³. The density ρ is 4480 kg/m³, and the speed v of a compression along each axis, taken as √(C/ρ) with that axis's own constant, is 5864, 4710 and 3827 m/s. With the light's polarisation as rows and the sound's direction as columns, the figures in 10⁻¹⁵ s³/kg are:

```
 1.07   1.81   2.66
 5.42  11.19   8.14
 4.02   4.85  15.68
```

That leaves out the coupling to shear waves along an axis of low symmetry.

The error bars are numerical, and rounded up. They leave out the functional's own error, which is usually the larger, and all effects of temperature.

```
Our DFT code, r²SCAN+rVV10, the stress and forces of a strained cell: 24 atoms (P2_1/c at rest), 6×6×5 k-points, 500 eV, 17 s (median of 10 runs) on 16 CPU threads (Intel(R) Xeon(R) Processor @ 2.30GHz)
Our DFT code, r²SCAN, ε∞ of a strained cell: 24 atoms (P2_1/c at rest), 5×4×4 k-points, 500 eV, 6.1 min on 16 CPU threads (Intel(R) Xeon(R) Processor @ 2.50GHz)
Our DFT code, r²SCAN+rVV10, the stress and forces of a strained cell: 24 atoms (P2_1/c at rest), 6×6×5 k-points, 500 eV, 32 s (median of 2 runs) on 16 CPU threads (Intel(R) Xeon(R) Processor @ 2.50GHz)
Our DFT code, r²SCAN, ε∞ of a strained cell: 24 atoms (P2_1/c at rest), 5×4×4 k-points, 500 eV, 3.4 min (median of 9 runs) on 16 CPU threads (Intel(R) Xeon(R) Processor @ 2.30GHz)
Our DFT code, r²SCAN, ε∞ of a strained cell: 24 atoms (P2_1/c at rest), 5×4×4 k-points, 500 eV, 177 s (median of 2 runs) on 16 CPU threads (Intel(R) Xeon(R) Processor)
Our DFT code, r²SCAN, ε∞ of a strained cell, from a finer mesh: 24 atoms (P2_1/c at rest), 7×6×6 k-points, 500 eV, 6.4 min (median of 2 runs) on 16 CPU threads (Intel(R) Xeon(R) Processor @ 2.30GHz)
```
